# Local structure and the atoms' vibrations: Cs6KTlZn6Au4Cl24, polymorph F1

The nominal charges in Cs6KTlZn6Au4Cl24 are Cs +1, K +1, Tl +1, Zn +2, Au +1 and Cl -1.

The phonons here are calculated in the learned interatomic potential that was used for the structure search.

Total scattering and X-ray absorption fine structure see distances between atoms, blurred by vibration. Neighbours tend to move together, so the blur is less than their separate motions would give. For two atoms joined by the unit vector d, the mean square relative displacement is σ² = d·U₁·d + d·U₂·d − 2⟨(d·u₁)(d·u₂)⟩, where U is an atom's own mean square displacement and the last term is summed over all the phonons with their phases.

Polymorph F1's values are those of ordering F1-1 (P1, 42 atoms) alone. It stands for 100% of the weight at 300 K, which is its own and that of any other orderings that weren't calculated and are assigned to it. It is periodic, so disorder among the sites isn't included.

## Polymorph F1

The phonons are the learned potential's, from a supercell of 210 atoms and a mesh of 8×8×6 wave vectors. Distances are those of its static structure, with no thermal expansion.

### Near contacts

Each row is a set of contacts that symmetry makes equal, in the first shell of its two elements. Two elements are listed if their shortest distance is within 1.25 times the larger of their nearest-neighbour distances. A shell ends at the widest gap in their distances that begins within 1.35 times the shortest. σ² is in Å². The last column is the share of the two atoms' separate motion at 300 K that their moving together removes.

| Pair | Length (Å) | In the primitive cell | σ² at 20 K | σ² at 100 K | σ² at 200 K | σ² at 300 K | σ² at 450 K | σ² at 600 K | Correlation |
| --- | --- | --- | --- | --- | --- | --- | --- | --- | --- |
| K–Cl | 3.093 | 1 | 0.0065 | 0.0093 | 0.0157 | 0.0227 | 0.0334 | 0.0443 | 73% |
| K–Cl | 3.099 | 1 | 0.0065 | 0.0093 | 0.0156 | 0.0226 | 0.0333 | 0.0441 | 73% |
| K–Cl | 3.107 | 1 | 0.0065 | 0.0092 | 0.0155 | 0.0223 | 0.0329 | 0.0435 | 68% |
| K–Cl | 3.118 | 1 | 0.0069 | 0.0101 | 0.0173 | 0.0250 | 0.0369 | 0.0490 | 72% |
| K–Cl | 3.255 | 1 | 0.0094 | 0.0172 | 0.0312 | 0.0460 | 0.0683 | 0.0908 | 58% |
| K–Cl | 3.283 | 1 | 0.0082 | 0.0157 | 0.0285 | 0.0419 | 0.0623 | 0.0827 | 52% |
| K–Cl | 3.384 | 1 | 0.0094 | 0.0198 | 0.0366 | 0.0540 | 0.0805 | 0.1070 | 35% |
| Zn–Cl | 2.187 | 1 | 0.0021 | 0.0022 | 0.0025 | 0.0032 | 0.0043 | 0.0055 | 95% |
| Zn–Cl | 2.201 | 1 | 0.0022 | 0.0022 | 0.0027 | 0.0033 | 0.0046 | 0.0059 | 95% |
| Zn–Cl | 2.219 | 1 | 0.0023 | 0.0024 | 0.0029 | 0.0036 | 0.0050 | 0.0064 | 95% |
| Zn–Cl | 2.225 | 1 | 0.0023 | 0.0024 | 0.0030 | 0.0038 | 0.0052 | 0.0067 | 95% |
| Zn–Cl | 2.226 | 1 | 0.0023 | 0.0024 | 0.0029 | 0.0037 | 0.0051 | 0.0066 | 94% |
| Zn–Cl | 2.232 | 1 | 0.0023 | 0.0024 | 0.0030 | 0.0039 | 0.0053 | 0.0069 | 94% |
| Zn–Cl | 2.234 | 1 | 0.0024 | 0.0025 | 0.0030 | 0.0039 | 0.0053 | 0.0069 | 95% |
| Zn–Cl | 2.235 | 1 | 0.0024 | 0.0025 | 0.0030 | 0.0039 | 0.0054 | 0.0069 | 93% |
| Zn–Cl | 2.235 | 1 | 0.0024 | 0.0025 | 0.0031 | 0.0039 | 0.0054 | 0.0070 | 93% |
| Zn–Cl | 2.236 | 1 | 0.0024 | 0.0025 | 0.0030 | 0.0039 | 0.0054 | 0.0070 | 95% |
| Zn–Cl | 2.281 | 1 | 0.0027 | 0.0029 | 0.0038 | 0.0050 | 0.0070 | 0.0091 | 91% |
| Zn–Cl | 2.289 | 1 | 0.0027 | 0.0028 | 0.0037 | 0.0048 | 0.0068 | 0.0088 | 92% |
| Zn–Cl | 2.297 | 1 | 0.0027 | 0.0030 | 0.0039 | 0.0052 | 0.0073 | 0.0095 | 92% |
| Zn–Cl | 2.310 | 1 | 0.0029 | 0.0031 | 0.0042 | 0.0056 | 0.0080 | 0.0104 | 90% |
| Zn–Cl | 2.315 | 1 | 0.0029 | 0.0032 | 0.0043 | 0.0058 | 0.0083 | 0.0108 | 93% |
| Zn–Cl | 2.319 | 1 | 0.0028 | 0.0031 | 0.0042 | 0.0056 | 0.0080 | 0.0104 | 91% |
| Zn–Cl | 2.320 | 1 | 0.0029 | 0.0032 | 0.0043 | 0.0057 | 0.0081 | 0.0106 | 92% |
| Zn–Cl | 2.326 | 1 | 0.0030 | 0.0033 | 0.0046 | 0.0062 | 0.0088 | 0.0114 | 90% |
| Zn–Cl | 2.327 | 1 | 0.0029 | 0.0032 | 0.0043 | 0.0058 | 0.0083 | 0.0108 | 91% |
| Zn–Cl | 2.328 | 1 | 0.0030 | 0.0033 | 0.0045 | 0.0061 | 0.0087 | 0.0113 | 91% |
| Zn–Cl | 2.338 | 1 | 0.0030 | 0.0034 | 0.0047 | 0.0063 | 0.0090 | 0.0118 | 90% |
| Zn–Cl | 2.341 | 1 | 0.0031 | 0.0035 | 0.0050 | 0.0068 | 0.0097 | 0.0127 | 89% |
| Zn–Cl | 2.362 | 1 | 0.0033 | 0.0037 | 0.0053 | 0.0072 | 0.0104 | 0.0136 | 88% |
| Zn–Cl | 2.401 | 1 | 0.0036 | 0.0043 | 0.0063 | 0.0088 | 0.0127 | 0.0168 | 88% |
| Cs–Cl | 3.341 | 1 | 0.0047 | 0.0075 | 0.0131 | 0.0191 | 0.0282 | 0.0374 | 70% |
| Cs–Cl | 3.346 | 1 | 0.0048 | 0.0077 | 0.0134 | 0.0195 | 0.0289 | 0.0383 | 72% |
| Cs–Cl | 3.358 | 1 | 0.0050 | 0.0082 | 0.0143 | 0.0209 | 0.0310 | 0.0412 | 78% |
| Cs–Cl | 3.363 | 1 | 0.0048 | 0.0076 | 0.0133 | 0.0194 | 0.0287 | 0.0381 | 69% |
| Cs–Cl | 3.369 | 1 | 0.0049 | 0.0079 | 0.0139 | 0.0203 | 0.0300 | 0.0398 | 72% |
| Cs–Cl | 3.376 | 1 | 0.0048 | 0.0076 | 0.0131 | 0.0191 | 0.0283 | 0.0375 | 73% |
| Cs–Cl | 3.377 | 1 | 0.0052 | 0.0085 | 0.0150 | 0.0219 | 0.0324 | 0.0430 | 78% |
| Cs–Cl | 3.399 | 1 | 0.0054 | 0.0089 | 0.0157 | 0.0230 | 0.0341 | 0.0453 | 72% |
| Cs–Cl | 3.400 | 1 | 0.0051 | 0.0087 | 0.0154 | 0.0226 | 0.0335 | 0.0444 | 68% |
| Cs–Cl | 3.410 | 1 | 0.0053 | 0.0089 | 0.0158 | 0.0231 | 0.0342 | 0.0455 | 67% |
| Cs–Cl | 3.415 | 1 | 0.0054 | 0.0095 | 0.0170 | 0.0249 | 0.0369 | 0.0490 | 72% |
| Cs–Cl | 3.426 | 1 | 0.0057 | 0.0096 | 0.0172 | 0.0253 | 0.0375 | 0.0498 | 69% |
| Cs–Cl | 3.447 | 1 | 0.0055 | 0.0095 | 0.0170 | 0.0249 | 0.0370 | 0.0491 | 62% |
| Cs–Cl | 3.447 | 1 | 0.0061 | 0.0108 | 0.0195 | 0.0286 | 0.0426 | 0.0566 | 71% |
| Cs–Cl | 3.450 | 1 | 0.0059 | 0.0104 | 0.0187 | 0.0275 | 0.0408 | 0.0542 | 68% |
| Cs–Cl | 3.458 | 1 | 0.0062 | 0.0109 | 0.0198 | 0.0292 | 0.0433 | 0.0576 | 69% |
| Cs–Cl | 3.467 | 1 | 0.0059 | 0.0107 | 0.0194 | 0.0286 | 0.0424 | 0.0564 | 65% |
| Cs–Cl | 3.470 | 1 | 0.0051 | 0.0099 | 0.0180 | 0.0264 | 0.0392 | 0.0521 | 54% |
| Cs–Cl | 3.473 | 1 | 0.0054 | 0.0103 | 0.0186 | 0.0274 | 0.0407 | 0.0541 | 60% |
| Cs–Cl | 3.474 | 1 | 0.0056 | 0.0096 | 0.0173 | 0.0253 | 0.0376 | 0.0499 | 69% |
| Cs–Cl | 3.475 | 1 | 0.0063 | 0.0117 | 0.0214 | 0.0314 | 0.0468 | 0.0622 | 73% |
| Cs–Cl | 3.475 | 1 | 0.0057 | 0.0111 | 0.0203 | 0.0298 | 0.0444 | 0.0590 | 60% |
| Cs–Cl | 3.489 | 1 | 0.0061 | 0.0116 | 0.0211 | 0.0310 | 0.0462 | 0.0614 | 64% |
| Cs–Cl | 3.497 | 1 | 0.0068 | 0.0133 | 0.0244 | 0.0361 | 0.0537 | 0.0714 | 72% |
| Cs–Cl | 3.509 | 1 | 0.0052 | 0.0105 | 0.0190 | 0.0280 | 0.0416 | 0.0552 | 57% |
| Cs–Cl | 3.522 | 1 | 0.0062 | 0.0125 | 0.0231 | 0.0341 | 0.0507 | 0.0674 | 55% |
| Cs–Cl | 3.522 | 1 | 0.0060 | 0.0110 | 0.0200 | 0.0294 | 0.0437 | 0.0580 | 60% |
| Cs–Cl | 3.525 | 1 | 0.0056 | 0.0110 | 0.0200 | 0.0295 | 0.0438 | 0.0582 | 56% |
| Cs–Cl | 3.556 | 1 | 0.0066 | 0.0162 | 0.0304 | 0.0451 | 0.0673 | 0.0895 | 53% |
| Cs–Cl | 3.575 | 1 | 0.0069 | 0.0151 | 0.0282 | 0.0418 | 0.0622 | 0.0828 | 58% |
| Cs–Cl | 3.585 | 1 | 0.0076 | 0.0167 | 0.0313 | 0.0464 | 0.0692 | 0.0920 | 52% |
| Cs–Cl | 3.590 | 1 | 0.0069 | 0.0158 | 0.0296 | 0.0438 | 0.0653 | 0.0869 | 57% |
| Cs–Cl | 3.595 | 1 | 0.0060 | 0.0145 | 0.0271 | 0.0401 | 0.0598 | 0.0796 | 38% |
| Cs–Cl | 3.600 | 1 | 0.0069 | 0.0142 | 0.0263 | 0.0388 | 0.0579 | 0.0770 | 51% |
| Cs–Cl | 3.601 | 1 | 0.0065 | 0.0151 | 0.0284 | 0.0420 | 0.0625 | 0.0832 | 50% |
| Cs–Cl | 3.602 | 1 | 0.0070 | 0.0160 | 0.0300 | 0.0444 | 0.0662 | 0.0881 | 47% |
| Cs–Cl | 3.603 | 1 | 0.0078 | 0.0165 | 0.0308 | 0.0456 | 0.0680 | 0.0905 | 55% |
| Cs–Cl | 3.606 | 1 | 0.0065 | 0.0144 | 0.0269 | 0.0398 | 0.0593 | 0.0789 | 52% |
| Cs–Cl | 3.658 | 1 | 0.0084 | 0.0196 | 0.0371 | 0.0550 | 0.0821 | 0.1093 | 35% |
| Cs–Cl | 3.658 | 1 | 0.0102 | 0.0261 | 0.0501 | 0.0746 | 0.1115 | 0.1485 | 55% |
| Cs–Cl | 3.668 | 1 | 0.0074 | 0.0192 | 0.0366 | 0.0543 | 0.0811 | 0.1079 | 28% |
| Cs–Cl | 3.685 | 1 | 0.0100 | 0.0265 | 0.0509 | 0.0757 | 0.1132 | 0.1507 | 36% |
| Cs–Cl | 3.688 | 1 | 0.0089 | 0.0229 | 0.0437 | 0.0650 | 0.0971 | 0.1292 | 30% |
| Cs–Cl | 3.691 | 1 | 0.0087 | 0.0231 | 0.0442 | 0.0658 | 0.0983 | 0.1309 | 37% |
| Cs–Cl | 3.733 | 1 | 0.0103 | 0.0281 | 0.0540 | 0.0805 | 0.1203 | 0.1602 | 26% |
| Cs–Cl | 3.805 | 1 | 0.0072 | 0.0188 | 0.0358 | 0.0531 | 0.0792 | 0.1054 | 22% |
| Cs–Cl | 3.848 | 1 | 0.0141 | 0.0445 | 0.0869 | 0.1298 | 0.1943 | 0.2589 | 7% |
| Cs–Cl | 3.852 | 1 | 0.0102 | 0.0285 | 0.0550 | 0.0819 | 0.1224 | 0.1630 | 21% |
| Cs–Cl | 3.853 | 1 | 0.0112 | 0.0349 | 0.0678 | 0.1011 | 0.1512 | 0.2015 | 10% |
| Cs–Cl | 3.874 | 1 | 0.0100 | 0.0322 | 0.0625 | 0.0932 | 0.1394 | 0.1857 | 11% |
| Cs–Cl | 4.051 | 1 | 0.0109 | 0.0370 | 0.0720 | 0.1075 | 0.1608 | 0.2142 | 8% |
| Au–Cl | 2.258 | 1 | 0.0016 | 0.0016 | 0.0019 | 0.0024 | 0.0032 | 0.0042 | 98% |
| Au–Cl | 2.274 | 1 | 0.0017 | 0.0017 | 0.0021 | 0.0026 | 0.0035 | 0.0045 | 97% |
| Au–Cl | 2.276 | 1 | 0.0017 | 0.0017 | 0.0020 | 0.0026 | 0.0035 | 0.0045 | 97% |
| Au–Cl | 2.277 | 1 | 0.0017 | 0.0017 | 0.0020 | 0.0026 | 0.0035 | 0.0045 | 97% |
| Au–Cl | 2.280 | 1 | 0.0017 | 0.0018 | 0.0021 | 0.0027 | 0.0037 | 0.0047 | 97% |
| Au–Cl | 2.295 | 1 | 0.0018 | 0.0018 | 0.0023 | 0.0029 | 0.0040 | 0.0052 | 97% |
| Au–Cl | 2.297 | 1 | 0.0018 | 0.0018 | 0.0023 | 0.0029 | 0.0040 | 0.0051 | 97% |
| Au–Cl | 2.326 | 1 | 0.0019 | 0.0020 | 0.0026 | 0.0033 | 0.0047 | 0.0060 | 96% |
| Tl–Cl | 3.039 | 1 | 0.0047 | 0.0080 | 0.0141 | 0.0207 | 0.0306 | 0.0407 | 81% |
| Tl–Cl | 3.045 | 1 | 0.0046 | 0.0080 | 0.0141 | 0.0206 | 0.0305 | 0.0405 | 72% |
| Tl–Cl | 3.209 | 1 | 0.0067 | 0.0139 | 0.0259 | 0.0384 | 0.0572 | 0.0761 | 56% |
| Tl–Cl | 3.282 | 1 | 0.0061 | 0.0124 | 0.0229 | 0.0338 | 0.0503 | 0.0669 | 58% |
| Tl–Cl | 3.407 | 1 | 0.0094 | 0.0304 | 0.0590 | 0.0879 | 0.1316 | 0.1752 | 22% |
| Tl–Cl | 3.486 | 1 | 0.0086 | 0.0237 | 0.0455 | 0.0677 | 0.1012 | 0.1348 | 40% |
| Tl–Cl | 3.897 | 1 | 0.0110 | 0.0399 | 0.0781 | 0.1166 | 0.1745 | 0.2325 | −5% |
| K–Zn | 3.730 | 1 | 0.0059 | 0.0100 | 0.0177 | 0.0259 | 0.0384 | 0.0510 | 65% |
| K–Zn | 3.902 | 1 | 0.0062 | 0.0113 | 0.0204 | 0.0300 | 0.0445 | 0.0591 | 56% |
| K–Zn | 4.600 | 1 | 0.0067 | 0.0133 | 0.0244 | 0.0359 | 0.0534 | 0.0710 | 49% |
| Cs–Zn | 4.041 | 1 | 0.0052 | 0.0130 | 0.0248 | 0.0369 | 0.0550 | 0.0733 | 64% |
| Cs–Zn | 4.209 | 1 | 0.0051 | 0.0126 | 0.0239 | 0.0355 | 0.0529 | 0.0705 | 55% |
| Cs–Zn | 4.218 | 1 | 0.0051 | 0.0125 | 0.0238 | 0.0354 | 0.0528 | 0.0702 | 54% |
| Cs–Zn | 4.252 | 1 | 0.0050 | 0.0123 | 0.0233 | 0.0345 | 0.0515 | 0.0686 | 54% |
| Cs–Zn | 4.259 | 1 | 0.0050 | 0.0114 | 0.0215 | 0.0319 | 0.0476 | 0.0634 | 47% |
| Cs–Zn | 4.272 | 1 | 0.0057 | 0.0148 | 0.0284 | 0.0422 | 0.0631 | 0.0840 | 51% |
| Cs–Zn | 4.310 | 1 | 0.0045 | 0.0103 | 0.0194 | 0.0287 | 0.0427 | 0.0569 | 54% |
| Cs–Zn | 4.339 | 1 | 0.0052 | 0.0127 | 0.0242 | 0.0360 | 0.0537 | 0.0714 | 53% |
| Cs–Zn | 4.344 | 1 | 0.0048 | 0.0113 | 0.0214 | 0.0317 | 0.0473 | 0.0629 | 50% |
| Cs–Zn | 4.383 | 1 | 0.0060 | 0.0171 | 0.0329 | 0.0490 | 0.0733 | 0.0976 | 41% |
| Cs–Zn | 4.395 | 1 | 0.0056 | 0.0144 | 0.0275 | 0.0409 | 0.0611 | 0.0814 | 57% |
| Cs–Zn | 4.540 | 1 | 0.0057 | 0.0151 | 0.0289 | 0.0430 | 0.0642 | 0.0855 | 44% |
| Cs–Zn | 4.598 | 1 | 0.0053 | 0.0132 | 0.0251 | 0.0373 | 0.0557 | 0.0741 | 46% |
| Cs–Zn | 4.668 | 1 | 0.0060 | 0.0167 | 0.0321 | 0.0478 | 0.0714 | 0.0951 | 38% |
| Cs–Zn | 4.670 | 1 | 0.0058 | 0.0160 | 0.0306 | 0.0456 | 0.0681 | 0.0907 | 40% |
| Cs–Zn | 4.733 | 1 | 0.0062 | 0.0180 | 0.0348 | 0.0518 | 0.0774 | 0.1031 | 36% |
| Cs–Zn | 4.778 | 1 | 0.0049 | 0.0118 | 0.0224 | 0.0332 | 0.0496 | 0.0660 | 50% |
| Cs–Zn | 4.868 | 1 | 0.0064 | 0.0187 | 0.0361 | 0.0537 | 0.0804 | 0.1070 | 42% |
| Cs–Zn | 4.944 | 1 | 0.0048 | 0.0115 | 0.0217 | 0.0322 | 0.0481 | 0.0640 | 46% |
| Cs–Au | 3.721 | 1 | 0.0041 | 0.0116 | 0.0225 | 0.0335 | 0.0501 | 0.0667 | 52% |
| Cs–Au | 3.823 | 1 | 0.0041 | 0.0116 | 0.0224 | 0.0334 | 0.0499 | 0.0665 | 54% |
| Cs–Au | 3.915 | 1 | 0.0047 | 0.0142 | 0.0276 | 0.0412 | 0.0616 | 0.0821 | 55% |
| Cs–Au | 3.942 | 1 | 0.0043 | 0.0121 | 0.0234 | 0.0349 | 0.0521 | 0.0695 | 54% |
| Cs–Au | 4.068 | 1 | 0.0049 | 0.0147 | 0.0287 | 0.0428 | 0.0640 | 0.0853 | 49% |
| Cs–Au | 4.112 | 1 | 0.0049 | 0.0148 | 0.0289 | 0.0432 | 0.0647 | 0.0861 | 48% |
| Cs–Tl | 4.171 | 1 | 0.0051 | 0.0160 | 0.0313 | 0.0467 | 0.0700 | 0.0932 | 43% |
| Cs–Tl | 4.488 | 1 | 0.0069 | 0.0242 | 0.0478 | 0.0714 | 0.1070 | 0.1426 | 32% |
| Cs–Tl | 4.996 | 1 | 0.0073 | 0.0264 | 0.0521 | 0.0779 | 0.1168 | 0.1556 | 31% |
| Cs–Tl | 5.141 | 1 | 0.0066 | 0.0230 | 0.0452 | 0.0676 | 0.1012 | 0.1349 | 23% |
| Tl–Au | 3.312 | 1 | 0.0040 | 0.0123 | 0.0240 | 0.0359 | 0.0537 | 0.0716 | 56% |
| Tl–Au | 3.853 | 1 | 0.0049 | 0.0167 | 0.0329 | 0.0491 | 0.0736 | 0.0980 | 48% |

Where a shell is narrow, a measurement sees its thermal σ² and the static variance of its lengths added together. By kind, and split at any gap of over 0.2 Å, these are:

| Pair | Contacts in the primitive cell | Mean length (Å) | Static variance (Å²) | Thermal σ² at 20 K (Å²) | At 300 K | Range of lengths (Å) | Range of σ² at 300 K |
| --- | --- | --- | --- | --- | --- | --- | --- |
| K–Cl | 7 | 3.191 | 0.0115 | 0.0076 | 0.0335 | 3.093 to 3.384 | 0.0223 to 0.0540 |
| Zn–Cl | 24 | 2.283 | 0.0031 | 0.0027 | 0.0051 | 2.187 to 2.401 | 0.0032 to 0.0088 |
| Cs–Cl | 51 | 3.554 | 0.0250 | 0.0069 | 0.0430 | 3.341 to 4.051 | 0.0191 to 0.1298 |
| Au–Cl | 8 | 2.285 | 0.0004 | 0.0017 | 0.0027 | 2.258 to 2.326 | 0.0024 to 0.0033 |
| Tl–Cl from 3.04 Å | 6 | 3.245 | 0.0282 | 0.0067 | 0.0448 | 3.039 to 3.486 | 0.0206 to 0.0879 |
| Tl–Cl from 3.90 Å | 1 | 3.897 | 0.0000 | 0.0110 | 0.1166 | 3.897 to 3.897 | 0.1166 to 0.1166 |
| K–Zn from 3.73 Å | 2 | 3.816 | 0.0074 | 0.0061 | 0.0279 | 3.730 to 3.902 | 0.0259 to 0.0300 |
| K–Zn from 4.60 Å | 1 | 4.600 | 0.0000 | 0.0067 | 0.0359 | 4.600 to 4.600 | 0.0359 to 0.0359 |
| Cs–Zn | 19 | 4.464 | 0.0614 | 0.0054 | 0.0393 | 4.041 to 4.944 | 0.0287 to 0.0537 |
| Cs–Au | 6 | 3.930 | 0.0179 | 0.0045 | 0.0381 | 3.721 to 4.112 | 0.0334 to 0.0432 |
| Cs–Tl from 4.17 Å | 1 | 4.171 | 0.0000 | 0.0051 | 0.0467 | 4.171 to 4.171 | 0.0467 to 0.0467 |
| Cs–Tl from 4.49 Å | 1 | 4.488 | 0.0000 | 0.0069 | 0.0714 | 4.488 to 4.488 | 0.0714 to 0.0714 |
| Cs–Tl from 5.00 Å | 2 | 5.069 | 0.0053 | 0.0070 | 0.0728 | 4.996 to 5.141 | 0.0676 to 0.0779 |
| Tl–Au from 3.31 Å | 1 | 3.312 | 0.0000 | 0.0040 | 0.0359 | 3.312 to 3.312 | 0.0359 to 0.0359 |
| Tl–Au from 3.85 Å | 1 | 3.853 | 0.0000 | 0.0049 | 0.0491 | 3.853 to 3.853 | 0.0491 to 0.0491 |

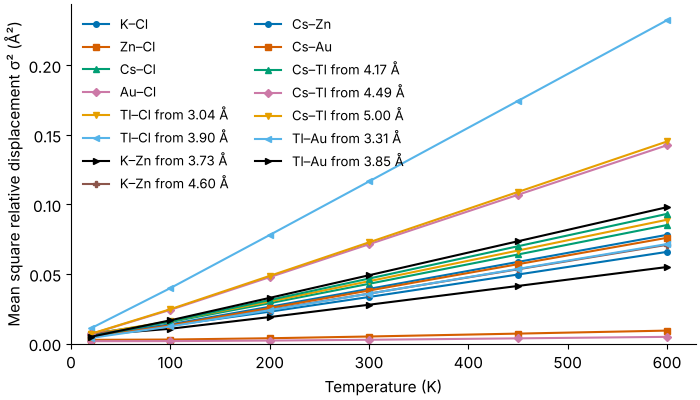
The mean σ² of each kind of near contact in F1. A stiff bond has a small value that rises slowly.

### Pair distribution

Every pair within 13.5 Å adds a Gaussian of variance σ² at its distance. With ρᵢⱼ(r) the pairs of two elements per Å and per atom, each counted from both of its atoms, ρ the atoms per Å³ and w an element's weight, G(r) = Σ wᵢ·wⱼ·ρᵢⱼ(r)/(⟨w⟩²·r) − 4πr·ρ. Here ρ = 1/30.063. For X-rays w is taken as the atomic number, and for neutrons it is the natural element's scattering length in pymatgen's table. At 300 K, in 1/Å²:

| r (Å) | X-rays | neutrons |
| --- | --- | --- |
| 1.20 | −0.50 | −0.50 |
| 1.30 | −0.54 | −0.54 |
| 1.40 | −0.59 | −0.59 |
| 1.50 | −0.63 | −0.63 |
| 1.60 | −0.67 | −0.67 |
| 1.70 | −0.71 | −0.71 |
| 1.80 | −0.75 | −0.75 |
| 1.90 | −0.79 | −0.79 |
| 2.00 | −0.83 | −0.83 |
| 2.10 | −0.75 | −0.68 |
| 2.20 | 0.48 | 0.97 |
| 2.30 | 1.56 | 1.97 |
| 2.40 | −0.38 | −0.12 |
| 2.50 | −0.97 | −0.92 |
| 2.60 | −1.07 | −1.07 |
| 2.70 | −1.09 | −1.11 |
| 2.80 | −1.04 | −1.10 |
| 2.90 | −0.91 | −1.03 |
| 3.00 | −0.70 | −0.90 |
| 3.10 | −0.44 | −0.71 |
| 3.20 | −0.08 | −0.40 |
| 3.30 | 0.40 | 0.12 |
| 3.40 | 0.84 | 0.75 |
| 3.50 | 1.07 | 1.41 |
| 3.60 | 1.14 | 2.00 |
| 3.70 | 1.15 | 2.21 |
| 3.80 | 1.02 | 1.84 |
| 3.90 | 0.77 | 1.16 |
| 4.00 | 0.48 | 0.57 |
| 4.10 | 0.24 | 0.18 |
| 4.20 | 0.08 | −0.08 |
| 4.30 | −0.05 | −0.25 |
| 4.40 | −0.15 | −0.35 |
| 4.50 | −0.19 | −0.24 |
| 4.60 | −0.22 | −0.22 |
| 4.70 | −0.29 | −0.47 |
| 4.80 | −0.32 | −0.57 |
| 4.90 | −0.32 | −0.61 |
| 5.00 | −0.29 | −0.63 |
| 5.10 | −0.23 | −0.64 |
| 5.20 | −0.18 | −0.62 |
| 5.30 | −0.14 | −0.59 |
| 5.40 | −0.11 | −0.54 |
| 5.50 | −0.10 | −0.48 |
| 5.60 | −0.09 | −0.41 |
| 5.70 | −0.08 | −0.32 |
| 5.80 | −0.08 | −0.25 |
| 5.90 | −0.08 | −0.16 |
| 6.00 | −0.05 | −0.03 |
| 6.10 | 0.04 | 0.14 |
| 6.20 | 0.17 | 0.31 |
| 6.30 | 0.30 | 0.44 |
| 6.40 | 0.42 | 0.51 |
| 6.50 | 0.50 | 0.53 |
| 6.60 | 0.56 | 0.52 |
| 6.70 | 0.56 | 0.50 |
| 6.80 | 0.50 | 0.46 |
| 6.90 | 0.38 | 0.41 |
| 7.00 | 0.22 | 0.35 |
| 7.10 | 0.06 | 0.29 |
| 7.20 | −0.08 | 0.22 |
| 7.30 | −0.17 | 0.14 |
| 7.40 | −0.23 | 0.08 |
| 7.50 | −0.26 | 0.03 |
| 7.60 | −0.27 | 0.00 |
| 7.70 | −0.27 | −0.02 |
| 7.80 | −0.26 | −0.04 |
| 7.90 | −0.26 | −0.08 |
| 8.00 | −0.28 | −0.14 |

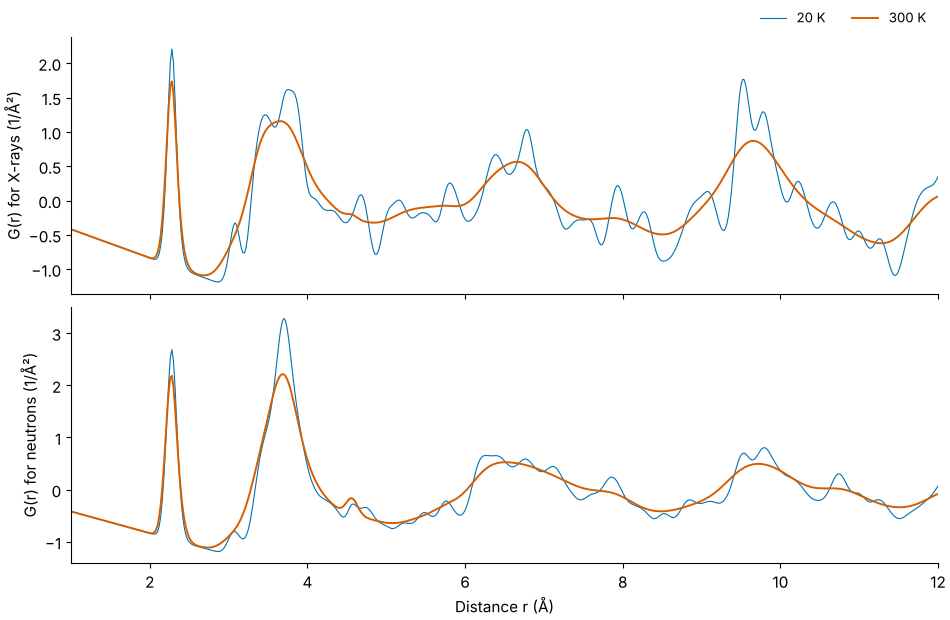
The reduced pair distribution function of F1 at 20 and 300 K, weighted for X-rays and for neutrons. The peaks' widths come from harmonic vibration alone, with no instrument's blur.

### Kinetic energies and isotopes

An atom's kinetic energy K is half of its share of every mode's energy, and its mean force constant is its mass times its mean square angular frequency. K exceeds the classical 3kT/2 by an amount that, when hot, goes as the force constant over the mass, so among one element's sites the stiffest draws the heavy isotopes most. Modes too soft to count elsewhere are given their classical energy here. For a nominal isotope one unit heavier than the element's mean mass m, whether or not it has one, ln β = (K/kT − 3/2)/(m + 1), to first order in the mass. For the first site below at 300 K that is (41.825/25.852 − 1.5)/(35.45 + 1) = 3.23×10⁻³. Between two phases at equilibrium the difference of their 1000 ln β is the vibrational part of the fractionation, per thousand. In the heaviest elements the nucleus's size matters more.

| Element | Atoms | Nearest neighbour (Å) | K at 20 K (meV) | K at 300 K | K at 600 K | Force constant (N/m) | 1000 ln β at 300 K | At 600 K |
| --- | --- | --- | --- | --- | --- | --- | --- | --- |
| Cl | 1 | 2.277 | 16.451 | 41.825 | 79.117 | 88 | 3.23 | 0.83 |
| Cl | 1 | 2.235 | 13.917 | 41.037 | 78.709 | 65 | 2.40 | 0.61 |
| Cl | 1 | 2.236 | 13.853 | 41.035 | 78.708 | 65 | 2.39 | 0.61 |
| Cl | 1 | 2.232 | 13.907 | 41.125 | 78.756 | 68 | 2.49 | 0.64 |
| Cl | 1 | 2.276 | 16.051 | 41.791 | 79.101 | 88 | 3.20 | 0.82 |
| Cl | 1 | 2.289 | 17.897 | 42.216 | 79.312 | 99 | 3.65 | 0.93 |
| Cl | 1 | 2.297 | 18.535 | 42.374 | 79.395 | 104 | 3.82 | 0.98 |
| Cl | 1 | 2.201 | 15.423 | 41.494 | 78.947 | 79 | 2.88 | 0.74 |
| Cl | 1 | 2.225 | 13.659 | 41.017 | 78.700 | 65 | 2.38 | 0.61 |
| Cl | 1 | 2.219 | 14.653 | 41.253 | 78.821 | 72 | 2.63 | 0.67 |
| Cl | 1 | 2.258 | 15.918 | 41.845 | 79.133 | 89 | 3.25 | 0.84 |
| Cl | 1 | 2.315 | 16.640 | 41.648 | 79.016 | 83 | 3.05 | 0.77 |
| Cl | 1 | 2.281 | 12.973 | 40.708 | 78.538 | 56 | 2.05 | 0.52 |
| Cl | 1 | 2.234 | 14.057 | 41.064 | 78.723 | 66 | 2.43 | 0.62 |
| Cl | 1 | 2.235 | 14.635 | 41.210 | 78.797 | 70 | 2.58 | 0.66 |
| Cl | 1 | 2.274 | 15.706 | 41.697 | 79.052 | 85 | 3.10 | 0.79 |
| Cl | 1 | 2.187 | 14.111 | 41.321 | 78.862 | 74 | 2.70 | 0.69 |
| Cl | 1 | 2.280 | 16.392 | 41.757 | 79.081 | 86 | 3.16 | 0.81 |
| Cl | 1 | 2.310 | 15.885 | 41.342 | 78.858 | 74 | 2.72 | 0.69 |
| Cl | 1 | 2.295 | 18.142 | 42.396 | 79.409 | 105 | 3.84 | 0.98 |
| Cl | 1 | 2.338 | 16.105 | 41.477 | 78.928 | 78 | 2.86 | 0.73 |
| Cl | 1 | 2.320 | 16.528 | 41.513 | 78.945 | 78 | 2.90 | 0.74 |
| Cl | 1 | 2.297 | 15.655 | 41.524 | 78.955 | 79 | 2.91 | 0.74 |
| Cl | 1 | 2.226 | 14.646 | 41.227 | 78.807 | 71 | 2.60 | 0.66 |
| K | 1 | 3.093 | 9.890 | 39.731 | 78.035 | 30 | 0.92 | 0.23 |
| Zn | 1 | 2.201 | 14.129 | 41.223 | 78.806 | 131 | 1.42 | 0.36 |
| Zn | 1 | 2.234 | 14.224 | 41.261 | 78.825 | 133 | 1.45 | 0.37 |
| Zn | 1 | 2.226 | 14.548 | 41.335 | 78.863 | 136 | 1.49 | 0.38 |
| Zn | 1 | 2.187 | 13.984 | 41.188 | 78.789 | 129 | 1.40 | 0.36 |
| Zn | 1 | 2.219 | 14.267 | 41.295 | 78.844 | 135 | 1.47 | 0.38 |
| Zn | 1 | 2.235 | 14.530 | 41.335 | 78.863 | 136 | 1.49 | 0.38 |
| Cs | 1 | 3.363 | 5.695 | 39.091 | 77.713 | 33 | 0.09 | 0.02 |
| Cs | 1 | 3.346 | 5.696 | 39.092 | 77.713 | 33 | 0.09 | 0.02 |
| Cs | 1 | 3.358 | 5.554 | 39.067 | 77.701 | 31 | 0.08 | 0.02 |
| Cs | 1 | 3.341 | 5.520 | 39.059 | 77.697 | 30 | 0.08 | 0.02 |
| Cs | 1 | 3.377 | 5.044 | 39.015 | 77.675 | 25 | 0.07 | 0.02 |
| Cs | 1 | 3.400 | 5.050 | 39.007 | 77.671 | 24 | 0.07 | 0.02 |
| Au | 1 | 2.276 | 7.020 | 39.683 | 78.021 | 146 | 0.18 | 0.05 |
| Au | 1 | 2.280 | 6.863 | 39.587 | 77.970 | 130 | 0.16 | 0.04 |
| Au | 1 | 2.258 | 6.843 | 39.653 | 78.005 | 142 | 0.17 | 0.04 |
| Au | 1 | 2.274 | 6.871 | 39.623 | 77.989 | 137 | 0.17 | 0.04 |
| Tl | 1 | 3.039 | 4.327 | 38.939 | 77.637 | 26 | 0.03 | 0.01 |

## Limits

As a test, six supercells were drawn from the harmonic phonons' own distribution of displacements, with zero-point motion. This is the rms force that the harmonic constants miss in them, as a share of the whole, at the first of 100, 300 and 600 K where it passes 40%. A large share need not shift an element's mean frequency much.

| T (K) | All atoms of F1 | Cl | K | Zn | Cs | Au | Tl |
| --- | --- | --- | --- | --- | --- | --- | --- |
| 300 | 38% | 38% | 56% | 35% | 51% | 31% | 46% |
| 600 | 52% | 54% | 64% | 47% | 64% | 38% | 56% |

The motion is harmonic, so the peaks are symmetric. These values have no error bar of their own. In F1 52% of the rms force at 600 K isn't harmonic, so its values at that temperature and above are rough. For K in F1 56% of the rms force isn't harmonic at 300 K, so that element's motion is rough from there. No separate long-range electric term is added to the phonons, so the splitting of longitudinal from transverse optical modes is missing at Γ and rough near it. The Cs–Cl shell has no clear end, as the next distance after 4.051 Å is 4.289 Å.
